# Raman spectra of a single crystal: TaBi6SbF40, polymorph F1

The nominal charges in TaBi6SbF40 are Ta +5, Bi +5, Sb +5 and F -1.

## Ordering F1-3 (Cm)

It stands for 36% of the polymorph at 300 K. Its modes are its own, so what follows isn't averaged with other orderings.

The modes are from r²SCAN+rVV10, and the response to a field from r²SCAN, in our DFT code.

A single crystal shows a mode's Raman tensor entry by entry. With the laser polarised along i and the analyser along j, a line's area goes as the square of the entry ij, summed over a degenerate mode's partners, times (ν₀ − ν)⁴ (n + 1)/ν, as in a powder. So turning the crystal sorts the lines by symmetry. The tensors are those calculated for the Raman spectrum, in the Cartesian axes of the relaxed cell, and are printed in its log.

The largest area is that of the mode at 566 cm⁻¹ (A′) in the geometry zz, where the squared entry is 22.2341 Å⁴/amu. With that as 100, at 532 nm and 300 K, the areas are:

| cm⁻¹ | Symmetry | xx | yy | zz | yz | xz | xy |
| --- | --- | --- | --- | --- | --- | --- | --- |
| 39.5 | A″ | 0.0 | 0.0 | 0.0 | 0.0 | 0.0 | 0.0 |
| 39.7 | A′ | 0.0 | 0.1 | 0.0 | 0.0 | 0.1 | 0.0 |
| 48.3 | A″ | 0.0 | 0.0 | 0.0 | 1.6 | 0.0 | 0.2 |
| 50.2 | A′ | 0.1 | 0.6 | 4.4 | 0.0 | 1.2 | 0.0 |
| 52.3 | A″ | 0.0 | 0.0 | 0.0 | 0.1 | 0.0 | 0.0 |
| 55.7 | A′ | 0.2 | 0.1 | 0.2 | 0.0 | 0.0 | 0.0 |
| 56.3 | A′ | 0.0 | 0.0 | 0.1 | 0.0 | 0.0 | 0.0 |
| 57.5 | A″ | 0.0 | 0.0 | 0.0 | 0.0 | 0.0 | 0.0 |
| 59.1 | A′ | 0.5 | 2.0 | 1.3 | 0.0 | 0.3 | 0.0 |
| 60.2 | A′ | 0.5 | 2.5 | 0.9 | 0.0 | 0.1 | 0.0 |
| 61.5 | A″ | 0.0 | 0.0 | 0.0 | 0.0 | 0.0 | 0.0 |
| 65.7 | A′ | 0.2 | 0.1 | 0.1 | 0.0 | 0.0 | 0.0 |
| 70.5 | A′ | 0.0 | 1.5 | 0.5 | 0.0 | 0.0 | 0.0 |
| 73.7 | A″ | 0.0 | 0.0 | 0.0 | 2.2 | 0.0 | 1.0 |
| 78.3 | A″ | 0.0 | 0.0 | 0.0 | 0.1 | 0.0 | 0.1 |
| 86.7 | A″ | 0.0 | 0.0 | 0.0 | 0.0 | 0.0 | 0.0 |
| 87.9 | A″ | 0.0 | 0.0 | 0.0 | 0.6 | 0.0 | 0.3 |
| 88.4 | A′ | 0.1 | 0.0 | 0.1 | 0.0 | 0.0 | 0.0 |
| 90.2 | A″ | 0.0 | 0.0 | 0.0 | 4.4 | 0.0 | 0.8 |
| 93.7 | A″ | 0.0 | 0.0 | 0.0 | 0.1 | 0.0 | 0.0 |
| 94.7 | A′ | 0.0 | 0.0 | 0.0 | 0.0 | 0.0 | 0.0 |
| 100.1 | A′ | 0.2 | 0.0 | 0.0 | 0.0 | 0.0 | 0.0 |
| 100.2 | A″ | 0.0 | 0.0 | 0.0 | 0.0 | 0.0 | 0.5 |
| 101.5 | A″ | 0.0 | 0.0 | 0.0 | 0.0 | 0.0 | 0.3 |
| 102.1 | A′ | 1.8 | 3.7 | 0.2 | 0.0 | 0.0 | 0.0 |
| 106.1 | A′ | 0.0 | 10.3 | 3.0 | 0.0 | 0.0 | 0.0 |
| 111.6 | A′ | 1.0 | 0.6 | 0.1 | 0.0 | 0.2 | 0.0 |
| 112.8 | A″ | 0.0 | 0.0 | 0.0 | 0.0 | 0.0 | 0.0 |
| 113.7 | A′ | 0.8 | 0.1 | 0.0 | 0.0 | 0.1 | 0.0 |
| 118.5 | A′ | 27.6 | 15.8 | 5.7 | 0.0 | 0.9 | 0.0 |
| 121.4 | A″ | 0.0 | 0.0 | 0.0 | 0.0 | 0.0 | 6.8 |
| 122.8 | A″ | 0.0 | 0.0 | 0.0 | 0.0 | 0.0 | 0.5 |
| 123.5 | A′ | 11.4 | 7.1 | 0.9 | 0.0 | 0.0 | 0.0 |
| 125.5 | A′ | 1.8 | 1.3 | 0.0 | 0.0 | 0.0 | 0.0 |
| 125.5 | A″ | 0.0 | 0.0 | 0.0 | 0.2 | 0.0 | 0.3 |
| 130.1 | A″ | 0.0 | 0.0 | 0.0 | 0.8 | 0.0 | 1.3 |
| 131.2 | A′ | 0.0 | 0.1 | 0.0 | 0.0 | 0.0 | 0.0 |
| 133.4 | A″ | 0.0 | 0.0 | 0.0 | 0.1 | 0.0 | 0.1 |
| 135.9 | A″ | 0.0 | 0.0 | 0.0 | 0.0 | 0.0 | 0.2 |
| 137.3 | A″ | 0.0 | 0.0 | 0.0 | 1.4 | 0.0 | 1.3 |
| 138.7 | A′ | 7.2 | 7.4 | 0.6 | 0.0 | 0.1 | 0.0 |
| 138.9 | A″ | 0.0 | 0.0 | 0.0 | 0.1 | 0.0 | 0.1 |
| 144.5 | A′ | 2.4 | 4.9 | 1.8 | 0.0 | 0.1 | 0.0 |
| 144.8 | A″ | 0.0 | 0.0 | 0.0 | 0.2 | 0.0 | 0.0 |
| 149.0 | A″ | 0.0 | 0.0 | 0.0 | 0.7 | 0.0 | 1.1 |
| 149.8 | A′ | 0.1 | 0.0 | 0.0 | 0.0 | 0.0 | 0.0 |
| 150.0 | A″ | 0.0 | 0.0 | 0.0 | 0.2 | 0.0 | 0.0 |
| 150.2 | A′ | 1.4 | 0.9 | 0.3 | 0.0 | 0.0 | 0.0 |
| 155.4 | A″ | 0.0 | 0.0 | 0.0 | 0.0 | 0.0 | 0.0 |
| 158.2 | A″ | 0.0 | 0.0 | 0.0 | 0.8 | 0.0 | 0.2 |
| 161.9 | A′ | 1.5 | 3.1 | 0.1 | 0.0 | 0.2 | 0.0 |
| 163.3 | A″ | 0.0 | 0.0 | 0.0 | 0.2 | 0.0 | 0.1 |
| 165.4 | A′ | 0.2 | 0.0 | 0.1 | 0.0 | 0.3 | 0.0 |
| 167.2 | A′ | 1.5 | 0.0 | 1.1 | 0.0 | 0.6 | 0.0 |
| 167.5 | A′ | 2.3 | 0.0 | 1.7 | 0.0 | 0.6 | 0.0 |
| 167.8 | A″ | 0.0 | 0.0 | 0.0 | 0.0 | 0.0 | 0.1 |
| 169.5 | A″ | 0.0 | 0.0 | 0.0 | 0.3 | 0.0 | 0.5 |
| 171.5 | A′ | 0.8 | 0.1 | 3.1 | 0.0 | 0.0 | 0.0 |
| 175.2 | A″ | 0.0 | 0.0 | 0.0 | 0.2 | 0.0 | 0.2 |
| 177.0 | A′ | 0.2 | 0.2 | 0.0 | 0.0 | 0.0 | 0.0 |
| 178.1 | A″ | 0.0 | 0.0 | 0.0 | 0.1 | 0.0 | 0.0 |
| 181.4 | A′ | 7.9 | 7.3 | 0.9 | 0.0 | 1.2 | 0.0 |
| 183.7 | A′ | 1.7 | 0.5 | 0.1 | 0.0 | 0.0 | 0.0 |
| 184.2 | A″ | 0.0 | 0.0 | 0.0 | 0.7 | 0.0 | 0.2 |
| 184.8 | A′ | 0.4 | 0.2 | 1.9 | 0.0 | 0.0 | 0.0 |
| 189.4 | A′ | 0.7 | 2.0 | 0.0 | 0.0 | 0.1 | 0.0 |
| 190.0 | A″ | 0.0 | 0.0 | 0.0 | 0.0 | 0.0 | 0.0 |
| 193.3 | A′ | 1.8 | 1.5 | 0.0 | 0.0 | 0.2 | 0.0 |
| 195.1 | A″ | 0.0 | 0.0 | 0.0 | 0.8 | 0.0 | 0.1 |
| 197.1 | A″ | 0.0 | 0.0 | 0.0 | 0.8 | 0.0 | 0.3 |
| 197.7 | A′ | 0.3 | 0.1 | 0.0 | 0.0 | 0.0 | 0.0 |
| 204.1 | A″ | 0.0 | 0.0 | 0.0 | 0.1 | 0.0 | 0.0 |
| 206.1 | A″ | 0.0 | 0.0 | 0.0 | 1.8 | 0.0 | 0.0 |
| 206.1 | A′ | 2.6 | 0.5 | 0.5 | 0.0 | 0.3 | 0.0 |
| 207.0 | A′ | 4.9 | 0.3 | 1.5 | 0.0 | 1.5 | 0.0 |
| 215.9 | A′ | 1.2 | 1.8 | 0.0 | 0.0 | 0.1 | 0.0 |
| 217.1 | A′ | 8.0 | 28.4 | 0.5 | 0.0 | 3.1 | 0.0 |
| 220.7 | A″ | 0.0 | 0.0 | 0.0 | 0.4 | 0.0 | 0.0 |
| 221.5 | A′ | 3.7 | 1.2 | 0.8 | 0.0 | 0.0 | 0.0 |
| 221.9 | A″ | 0.0 | 0.0 | 0.0 | 0.9 | 0.0 | 1.1 |
| 225.7 | A″ | 0.0 | 0.0 | 0.0 | 1.8 | 0.0 | 0.3 |
| 231.0 | A′ | 4.6 | 0.1 | 4.6 | 0.0 | 1.4 | 0.0 |
| 232.5 | A″ | 0.0 | 0.0 | 0.0 | 8.0 | 0.0 | 2.1 |
| 233.3 | A′ | 7.9 | 0.3 | 13.3 | 0.0 | 5.6 | 0.0 |
| 235.2 | A″ | 0.0 | 0.0 | 0.0 | 17.8 | 0.0 | 4.4 |
| 236.8 | A″ | 0.0 | 0.0 | 0.0 | 9.5 | 0.0 | 1.9 |
| 237.4 | A′ | 5.0 | 4.2 | 2.7 | 0.0 | 2.3 | 0.0 |
| 240.4 | A″ | 0.0 | 0.0 | 0.0 | 0.2 | 0.0 | 0.2 |
| 240.7 | A′ | 1.0 | 2.4 | 0.7 | 0.0 | 0.5 | 0.0 |
| 243.4 | A′ | 12.1 | 0.1 | 9.1 | 0.0 | 5.9 | 0.0 |
| 247.1 | A′ | 0.0 | 0.3 | 0.7 | 0.0 | 0.7 | 0.0 |
| 247.6 | A″ | 0.0 | 0.0 | 0.0 | 0.3 | 0.0 | 0.1 |
| 253.9 | A′ | 0.3 | 0.2 | 0.3 | 0.0 | 0.0 | 0.0 |
| 257.5 | A′ | 0.0 | 0.0 | 1.3 | 0.0 | 1.8 | 0.0 |
| 266.7 | A″ | 0.0 | 0.0 | 0.0 | 0.2 | 0.0 | 0.2 |
| 267.8 | A′ | 0.5 | 0.1 | 2.7 | 0.0 | 1.8 | 0.0 |
| 269.8 | A′ | 0.1 | 0.5 | 0.2 | 0.0 | 0.1 | 0.0 |
| 273.8 | A″ | 0.0 | 0.0 | 0.0 | 2.0 | 0.0 | 0.4 |
| 275.8 | A′ | 0.1 | 2.3 | 0.7 | 0.0 | 0.8 | 0.0 |
| 284.3 | A″ | 0.0 | 0.0 | 0.0 | 0.1 | 0.0 | 0.0 |
| 288.5 | A′ | 0.2 | 0.0 | 1.4 | 0.0 | 1.3 | 0.0 |
| 407.6 | A″ | 0.0 | 0.0 | 0.0 | 0.3 | 0.0 | 1.0 |
| 408.2 | A″ | 0.0 | 0.0 | 0.0 | 0.0 | 0.0 | 0.0 |
| 461.2 | A″ | 0.0 | 0.0 | 0.0 | 0.2 | 0.0 | 1.3 |
| 462.6 | A′ | 2.1 | 2.1 | 0.4 | 0.0 | 0.1 | 0.0 |
| 467.6 | A″ | 0.0 | 0.0 | 0.0 | 0.0 | 0.0 | 0.0 |
| 468.8 | A′ | 3.5 | 1.1 | 0.4 | 0.0 | 0.0 | 0.0 |
| 497.1 | A′ | 1.4 | 3.1 | 0.4 | 0.0 | 0.0 | 0.0 |
| 507.6 | A′ | 0.2 | 0.6 | 0.0 | 0.0 | 0.2 | 0.0 |
| 565.7 | A′ | 59.0 | 54.4 | 100.0 | 0.0 | 0.8 | 0.0 |
| 572.3 | A′ | 12.0 | 11.1 | 25.1 | 0.0 | 0.2 | 0.0 |
| 573.1 | A″ | 0.0 | 0.0 | 0.0 | 0.0 | 0.0 | 0.3 |
| 574.1 | A′ | 41.5 | 41.3 | 90.2 | 0.0 | 1.4 | 0.0 |
| 578.0 | A′ | 3.3 | 3.0 | 4.8 | 0.0 | 0.0 | 0.0 |
| 579.0 | A″ | 0.0 | 0.0 | 0.0 | 0.0 | 0.0 | 0.1 |
| 587.4 | A′ | 33.6 | 17.9 | 15.3 | 0.0 | 0.3 | 0.0 |
| 589.2 | A′ | 11.0 | 13.1 | 5.8 | 0.0 | 0.0 | 0.0 |
| 590.4 | A′ | 0.1 | 3.3 | 0.4 | 0.0 | 0.0 | 0.0 |
| 591.7 | A″ | 0.0 | 0.0 | 0.0 | 0.0 | 0.0 | 0.7 |
| 593.3 | A′ | 68.0 | 78.4 | 40.7 | 0.0 | 0.6 | 0.0 |
| 594.4 | A″ | 0.0 | 0.0 | 0.0 | 0.0 | 0.0 | 0.0 |
| 594.8 | A′ | 0.1 | 0.1 | 0.1 | 0.0 | 0.0 | 0.0 |
| 596.1 | A″ | 0.0 | 0.0 | 0.0 | 0.0 | 0.0 | 0.1 |
| 599.6 | A′ | 2.5 | 1.6 | 0.3 | 0.0 | 0.0 | 0.0 |
| 600.8 | A″ | 0.0 | 0.0 | 0.0 | 0.0 | 0.0 | 0.1 |
| 603.3 | A″ | 0.0 | 0.0 | 0.0 | 0.0 | 0.0 | 6.1 |
| 605.9 | A′ | 2.0 | 2.0 | 1.0 | 0.0 | 0.3 | 0.0 |
| 606.6 | A″ | 0.0 | 0.0 | 0.0 | 0.0 | 0.0 | 1.9 |
| 611.8 | A′ | 0.1 | 0.1 | 0.0 | 0.0 | 0.1 | 0.0 |
| 613.4 | A′ | 1.9 | 1.8 | 0.3 | 0.0 | 0.0 | 0.0 |
| 617.0 | A″ | 0.0 | 0.0 | 0.0 | 0.0 | 0.0 | 0.2 |
| 620.7 | A″ | 0.0 | 0.0 | 0.0 | 1.1 | 0.0 | 2.3 |
| 626.2 | A′ | 0.0 | 0.0 | 0.2 | 0.0 | 0.0 | 0.0 |
| 634.8 | A′ | 1.1 | 0.9 | 2.1 | 0.0 | 0.0 | 0.0 |
| 654.6 | A′ | 0.0 | 0.0 | 0.7 | 0.0 | 0.0 | 0.0 |
| 673.0 | A′ | 1.2 | 1.5 | 0.0 | 0.0 | 0.3 | 0.0 |
| 676.1 | A′ | 8.3 | 6.8 | 5.7 | 0.0 | 0.1 | 0.0 |
| 676.6 | A″ | 0.0 | 0.0 | 0.0 | 0.0 | 0.0 | 0.2 |
| 704.2 | A′ | 0.1 | 0.0 | 0.5 | 0.0 | 0.0 | 0.0 |
| 704.9 | A″ | 0.0 | 0.0 | 0.0 | 0.4 | 0.0 | 1.7 |
| 744.2 | A′ | 5.6 | 4.9 | 3.6 | 0.0 | 0.0 | 0.0 |

The polar modes' values are for transverse waves, and a geometry that makes a longitudinal or an oblique wave would shift them.

The Raman tensors are static ones, which hold for a laser well below the crystal's electronic transitions. On its k-mesh, r²SCAN+rVV10 gives a gap of 2.65 eV and a smallest direct gap of 2.67 eV. The r²SCAN run for the field gives a gap of 2.66 eV on its own mesh. HSE06 gives 4.06 eV, on the mesh of its run in a field. The laser's 2.33 eV is 0.32 eV below the smallest calculated gap, where the approach to resonance can already strengthen some lines more than others.

These gaps are only a guide to where absorption starts, since semilocal functionals tend to make gaps too small, a k-mesh can miss the band edges, and excitons are left out. The modes' frequencies and symmetries don't depend on the laser, but the strengths are those of scattering far from resonance, and a spectrum measured with this laser may have different ones.

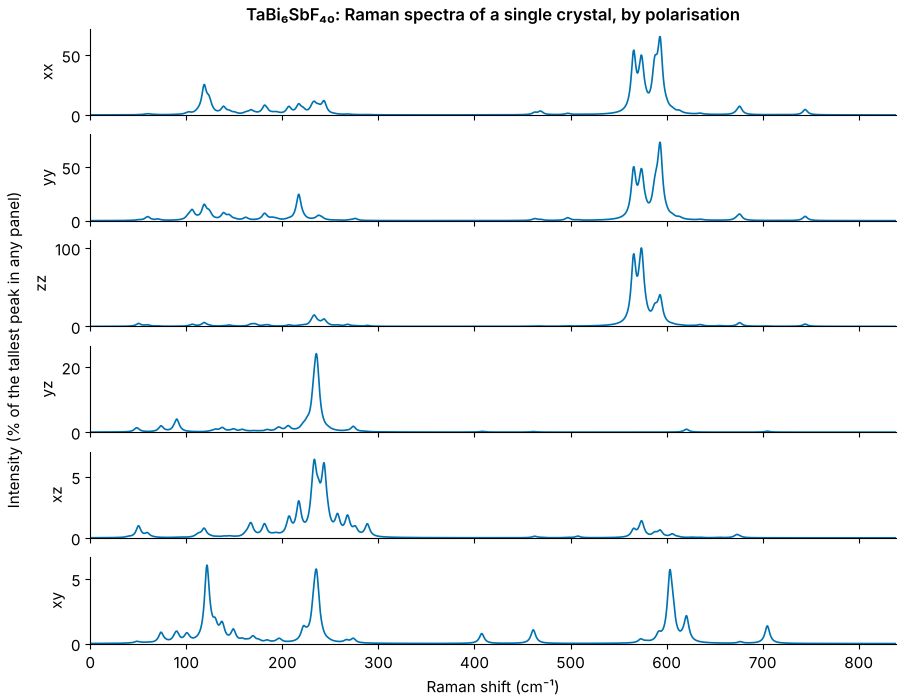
The Raman spectra of a single crystal of ordering F1-3 (Cm) at 532 nm and 300 K, with resonance left out. Each panel's two letters are the Cartesian axes along which the incoming and the scattered light are polarised, and each has its own scale. Lines are drawn 6 cm⁻¹ wide.

## Ordering F1-1 (P1)

It stands for 28% of the polymorph at 300 K. Its modes are its own, so what follows isn't averaged with other orderings.

The modes are from r²SCAN+rVV10, and the response to a field from r²SCAN, in our DFT code.

A single crystal shows a mode's Raman tensor entry by entry. With the laser polarised along i and the analyser along j, a line's area goes as the square of the entry ij, summed over a degenerate mode's partners, times (ν₀ − ν)⁴ (n + 1)/ν, as in a powder. The tensors are those calculated for the Raman spectrum, in the Cartesian axes of the relaxed cell, and are printed in its log.

The largest area is that of the mode at 565 cm⁻¹ (A) in the geometry zz, where the squared entry is 24.3571 Å⁴/amu. With that as 100, at 532 nm and 300 K, the areas are:

| cm⁻¹ | Symmetry | xx | yy | zz | yz | xz | xy |
| --- | --- | --- | --- | --- | --- | --- | --- |
| 39.1 | A | 0.1 | 0.1 | 0.0 | 0.0 | 0.0 | 0.0 |
| 39.6 | A | 0.1 | 0.0 | 0.1 | 0.1 | 0.0 | 0.0 |
| 48.8 | A | 0.0 | 0.0 | 0.0 | 0.3 | 0.9 | 0.0 |
| 49.7 | A | 0.4 | 0.0 | 4.4 | 0.9 | 0.3 | 0.3 |
| 52.2 | A | 0.2 | 0.1 | 0.0 | 0.0 | 0.0 | 0.0 |
| 55.0 | A | 0.0 | 0.3 | 0.0 | 0.2 | 0.0 | 0.4 |
| 57.2 | A | 0.0 | 0.1 | 1.2 | 0.1 | 0.1 | 0.3 |
| 57.4 | A | 0.2 | 0.3 | 0.7 | 0.1 | 0.2 | 0.0 |
| 59.5 | A | 0.1 | 0.3 | 0.2 | 0.1 | 0.0 | 1.0 |
| 60.7 | A | 0.4 | 0.0 | 0.1 | 0.1 | 0.0 | 0.4 |
| 62.5 | A | 0.1 | 0.2 | 0.0 | 0.0 | 0.1 | 0.0 |
| 63.2 | A | 0.1 | 0.0 | 0.1 | 0.1 | 0.0 | 0.1 |
| 70.5 | A | 1.0 | 0.0 | 0.6 | 0.0 | 0.0 | 0.0 |
| 75.2 | A | 1.6 | 1.4 | 0.0 | 0.3 | 0.6 | 0.3 |
| 79.8 | A | 0.1 | 0.0 | 0.2 | 0.0 | 0.0 | 0.0 |
| 84.6 | A | 0.0 | 0.0 | 0.0 | 0.0 | 0.0 | 0.1 |
| 88.5 | A | 0.2 | 0.2 | 0.4 | 0.1 | 0.3 | 0.0 |
| 88.7 | A | 0.0 | 0.2 | 0.0 | 0.0 | 0.2 | 0.1 |
| 90.8 | A | 0.2 | 0.2 | 0.0 | 0.3 | 0.8 | 0.1 |
| 94.6 | A | 0.8 | 0.6 | 0.5 | 0.0 | 0.1 | 0.0 |
| 95.9 | A | 0.3 | 0.0 | 0.2 | 0.0 | 0.0 | 0.0 |
| 100.0 | A | 0.2 | 0.0 | 0.0 | 0.0 | 0.2 | 0.0 |
| 100.6 | A | 1.0 | 0.0 | 0.1 | 0.1 | 0.0 | 0.1 |
| 102.4 | A | 0.0 | 0.0 | 0.0 | 0.0 | 0.0 | 0.0 |
| 103.5 | A | 0.5 | 0.0 | 0.2 | 0.1 | 0.1 | 0.0 |
| 104.8 | A | 3.4 | 1.5 | 2.9 | 0.1 | 0.0 | 1.2 |
| 112.2 | A | 0.0 | 2.1 | 0.3 | 0.0 | 0.0 | 0.0 |
| 113.0 | A | 11.2 | 7.5 | 1.2 | 0.1 | 0.0 | 0.5 |
| 114.9 | A | 1.7 | 0.7 | 0.2 | 0.2 | 0.2 | 0.2 |
| 119.5 | A | 20.6 | 15.5 | 2.9 | 0.1 | 0.3 | 1.0 |
| 120.6 | A | 0.3 | 10.4 | 0.4 | 0.2 | 0.0 | 0.1 |
| 122.7 | A | 0.5 | 5.2 | 0.1 | 0.0 | 0.0 | 0.4 |
| 123.1 | A | 2.9 | 3.0 | 0.1 | 0.0 | 0.2 | 0.0 |
| 124.9 | A | 0.3 | 2.6 | 0.4 | 0.0 | 0.0 | 0.0 |
| 126.2 | A | 0.2 | 0.4 | 0.1 | 0.0 | 0.1 | 0.1 |
| 130.5 | A | 0.0 | 1.0 | 0.0 | 0.0 | 0.1 | 0.0 |
| 132.1 | A | 0.2 | 0.0 | 0.2 | 0.0 | 0.0 | 0.0 |
| 134.4 | A | 2.4 | 0.2 | 0.0 | 0.0 | 0.0 | 0.0 |
| 134.9 | A | 0.3 | 0.3 | 0.0 | 0.1 | 0.0 | 0.0 |
| 137.3 | A | 2.5 | 0.6 | 0.2 | 0.0 | 0.4 | 0.0 |
| 139.6 | A | 4.8 | 5.3 | 0.4 | 0.6 | 0.0 | 0.4 |
| 141.4 | A | 1.4 | 0.0 | 0.0 | 0.3 | 0.9 | 0.0 |
| 142.9 | A | 0.9 | 1.2 | 0.2 | 0.0 | 0.0 | 0.0 |
| 145.1 | A | 0.1 | 0.6 | 0.0 | 0.1 | 0.3 | 0.2 |
| 145.7 | A | 0.5 | 0.2 | 0.0 | 0.0 | 0.1 | 0.1 |
| 148.7 | A | 0.0 | 0.3 | 0.1 | 0.1 | 0.3 | 0.0 |
| 149.6 | A | 0.6 | 0.0 | 0.5 | 0.3 | 0.1 | 0.1 |
| 153.1 | A | 0.3 | 0.1 | 0.0 | 0.4 | 0.0 | 0.6 |
| 153.8 | A | 0.0 | 0.2 | 0.0 | 0.1 | 0.1 | 0.0 |
| 157.1 | A | 0.5 | 0.0 | 0.0 | 0.0 | 0.2 | 0.1 |
| 161.3 | A | 0.2 | 1.1 | 0.5 | 0.4 | 0.0 | 0.8 |
| 163.8 | A | 0.1 | 0.1 | 0.0 | 0.3 | 0.1 | 0.0 |
| 165.9 | A | 0.0 | 0.1 | 0.0 | 0.1 | 0.0 | 0.4 |
| 167.8 | A | 0.4 | 0.6 | 1.0 | 0.0 | 0.1 | 0.1 |
| 168.7 | A | 0.2 | 0.0 | 0.2 | 0.3 | 0.1 | 0.3 |
| 169.2 | A | 0.1 | 0.0 | 0.2 | 0.0 | 0.1 | 0.3 |
| 173.9 | A | 0.1 | 0.2 | 0.1 | 0.1 | 0.5 | 0.1 |
| 175.2 | A | 0.0 | 0.0 | 0.0 | 0.0 | 0.0 | 0.0 |
| 176.6 | A | 0.6 | 0.3 | 0.1 | 0.4 | 0.1 | 0.1 |
| 178.3 | A | 0.7 | 0.0 | 0.2 | 0.0 | 0.0 | 0.0 |
| 179.0 | A | 0.1 | 0.1 | 0.0 | 0.0 | 0.1 | 0.4 |
| 181.0 | A | 0.1 | 0.3 | 0.0 | 0.1 | 0.1 | 1.1 |
| 183.7 | A | 1.3 | 0.2 | 0.3 | 0.0 | 0.2 | 0.0 |
| 185.6 | A | 0.0 | 0.4 | 0.7 | 0.1 | 0.1 | 0.6 |
| 187.7 | A | 0.1 | 1.1 | 1.8 | 0.6 | 0.2 | 0.5 |
| 189.6 | A | 0.3 | 1.3 | 0.1 | 0.2 | 0.9 | 0.7 |
| 191.6 | A | 0.1 | 0.0 | 0.0 | 0.1 | 0.9 | 0.6 |
| 194.6 | A | 2.0 | 0.3 | 0.1 | 0.0 | 0.1 | 2.1 |
| 195.3 | A | 1.0 | 1.0 | 0.0 | 0.0 | 0.0 | 4.9 |
| 196.4 | A | 0.1 | 0.2 | 0.2 | 0.2 | 0.1 | 0.8 |
| 198.7 | A | 0.0 | 0.0 | 0.0 | 0.0 | 0.0 | 0.1 |
| 204.7 | A | 1.0 | 1.2 | 0.0 | 0.1 | 0.1 | 8.4 |
| 205.5 | A | 0.3 | 0.0 | 0.1 | 0.4 | 0.1 | 0.7 |
| 206.6 | A | 0.2 | 1.1 | 0.0 | 0.3 | 0.1 | 1.5 |
| 208.2 | A | 0.4 | 0.0 | 1.6 | 0.0 | 0.6 | 3.3 |
| 209.8 | A | 0.0 | 0.9 | 0.3 | 0.0 | 0.0 | 0.3 |
| 212.2 | A | 0.0 | 0.0 | 0.3 | 0.9 | 0.1 | 0.1 |
| 220.1 | A | 0.2 | 1.1 | 0.1 | 1.1 | 0.2 | 0.1 |
| 222.2 | A | 3.1 | 1.2 | 0.0 | 0.8 | 3.6 | 0.0 |
| 225.7 | A | 5.2 | 0.0 | 1.6 | 1.5 | 1.8 | 2.6 |
| 228.4 | A | 1.1 | 0.0 | 1.3 | 0.0 | 1.9 | 0.0 |
| 229.6 | A | 0.0 | 3.7 | 0.4 | 1.5 | 0.2 | 1.0 |
| 231.7 | A | 3.6 | 7.6 | 8.2 | 5.3 | 1.6 | 0.2 |
| 234.4 | A | 0.2 | 3.3 | 0.8 | 3.0 | 2.1 | 0.3 |
| 235.5 | A | 1.2 | 0.0 | 0.7 | 0.5 | 4.8 | 0.0 |
| 237.3 | A | 1.9 | 0.1 | 0.8 | 0.3 | 2.6 | 0.2 |
| 238.3 | A | 0.0 | 4.9 | 9.2 | 4.7 | 0.0 | 1.9 |
| 240.0 | A | 0.5 | 0.7 | 1.1 | 0.1 | 0.6 | 0.1 |
| 242.3 | A | 0.4 | 0.0 | 0.0 | 0.3 | 0.4 | 0.7 |
| 244.7 | A | 0.0 | 0.9 | 1.7 | 0.2 | 1.8 | 0.2 |
| 246.4 | A | 0.3 | 0.0 | 0.3 | 0.3 | 3.8 | 1.1 |
| 247.1 | A | 0.0 | 0.7 | 3.6 | 3.3 | 0.1 | 0.1 |
| 250.2 | A | 0.7 | 0.0 | 0.0 | 0.0 | 0.2 | 0.0 |
| 254.5 | A | 2.0 | 0.4 | 0.1 | 1.0 | 3.6 | 0.7 |
| 260.6 | A | 0.0 | 0.0 | 0.0 | 0.5 | 0.4 | 0.0 |
| 270.5 | A | 0.2 | 0.0 | 0.0 | 0.1 | 0.0 | 0.0 |
| 274.9 | A | 0.3 | 0.1 | 1.1 | 0.2 | 1.3 | 0.2 |
| 277.5 | A | 0.4 | 1.2 | 2.0 | 1.4 | 0.2 | 0.0 |
| 280.8 | A | 0.0 | 0.0 | 1.3 | 1.2 | 0.2 | 0.5 |
| 285.6 | A | 0.0 | 0.1 | 0.1 | 0.2 | 0.2 | 0.0 |
| 297.7 | A | 0.0 | 0.0 | 0.0 | 0.0 | 0.0 | 0.0 |
| 396.5 | A | 0.1 | 0.1 | 0.0 | 0.0 | 0.0 | 0.0 |
| 418.9 | A | 0.0 | 1.9 | 0.1 | 0.1 | 0.1 | 0.2 |
| 455.4 | A | 0.1 | 0.1 | 0.0 | 0.0 | 0.0 | 0.0 |
| 456.2 | A | 0.1 | 0.0 | 0.0 | 0.0 | 0.0 | 0.0 |
| 473.5 | A | 2.4 | 0.1 | 0.5 | 0.0 | 0.1 | 0.0 |
| 476.2 | A | 0.8 | 2.4 | 0.7 | 0.0 | 0.0 | 0.0 |
| 488.9 | A | 0.1 | 0.5 | 0.0 | 0.1 | 0.0 | 0.2 |
| 516.7 | A | 1.6 | 1.6 | 0.3 | 0.2 | 0.1 | 0.0 |
| 565.0 | A | 56.8 | 59.3 | 100.0 | 0.7 | 0.3 | 0.2 |
| 570.1 | A | 5.7 | 7.0 | 8.1 | 0.2 | 0.1 | 0.0 |
| 572.9 | A | 14.9 | 11.7 | 29.1 | 0.2 | 0.1 | 0.0 |
| 573.4 | A | 30.4 | 32.1 | 53.5 | 0.5 | 0.2 | 0.0 |
| 574.6 | A | 0.7 | 0.2 | 1.8 | 0.1 | 0.0 | 0.0 |
| 578.2 | A | 2.3 | 2.0 | 4.9 | 0.3 | 0.0 | 0.0 |
| 587.6 | A | 9.4 | 11.6 | 3.8 | 0.1 | 0.1 | 0.4 |
| 588.2 | A | 1.4 | 0.5 | 0.0 | 0.1 | 0.0 | 0.0 |
| 589.2 | A | 13.1 | 16.4 | 6.5 | 0.0 | 0.0 | 0.2 |
| 591.3 | A | 0.0 | 1.8 | 1.0 | 0.0 | 0.0 | 0.0 |
| 592.2 | A | 59.4 | 47.7 | 25.7 | 0.1 | 0.0 | 0.0 |
| 592.7 | A | 2.3 | 0.4 | 1.6 | 0.0 | 0.0 | 0.1 |
| 593.9 | A | 0.2 | 2.2 | 0.0 | 0.0 | 0.0 | 0.1 |
| 596.4 | A | 9.8 | 8.7 | 4.9 | 0.2 | 0.0 | 0.0 |
| 597.9 | A | 7.1 | 2.9 | 2.7 | 0.2 | 0.0 | 0.1 |
| 601.6 | A | 1.0 | 2.3 | 0.8 | 0.1 | 0.0 | 0.1 |
| 603.7 | A | 1.8 | 7.5 | 0.2 | 0.1 | 0.0 | 0.5 |
| 605.1 | A | 0.8 | 0.3 | 0.1 | 0.1 | 0.0 | 0.0 |
| 606.4 | A | 2.5 | 3.8 | 1.1 | 0.1 | 0.0 | 0.1 |
| 611.6 | A | 0.0 | 0.1 | 0.1 | 0.1 | 0.0 | 0.0 |
| 612.3 | A | 2.5 | 2.7 | 0.1 | 0.2 | 0.0 | 0.0 |
| 614.1 | A | 0.5 | 1.6 | 1.0 | 0.1 | 0.0 | 0.0 |
| 616.6 | A | 0.9 | 1.0 | 0.0 | 0.2 | 0.3 | 0.1 |
| 623.0 | A | 0.0 | 0.2 | 1.1 | 0.1 | 0.1 | 0.0 |
| 635.8 | A | 0.4 | 0.7 | 1.7 | 0.0 | 0.0 | 0.0 |
| 666.8 | A | 0.1 | 1.5 | 0.1 | 0.0 | 0.0 | 0.0 |
| 674.4 | A | 5.2 | 5.6 | 5.3 | 0.0 | 0.0 | 0.0 |
| 675.6 | A | 1.5 | 0.1 | 1.7 | 0.0 | 0.0 | 0.2 |
| 685.0 | A | 0.4 | 0.2 | 0.4 | 0.1 | 0.1 | 0.0 |
| 702.6 | A | 0.1 | 0.3 | 0.0 | 0.0 | 0.0 | 0.0 |
| 713.9 | A | 0.6 | 1.9 | 0.3 | 0.1 | 0.1 | 0.3 |
| 751.2 | A | 4.8 | 4.2 | 3.6 | 0.0 | 0.0 | 0.0 |

The polar modes' values are for transverse waves, and a geometry that makes a longitudinal or an oblique wave would shift them.

The Raman tensors are static ones, which hold for a laser well below the crystal's electronic transitions. On its k-mesh, r²SCAN+rVV10 gives a gap of 2.61 eV and a smallest direct gap of 2.62 eV. The r²SCAN run for the field gives a gap of 2.63 eV on its own mesh. HSE06 gives 4.02 eV, on the mesh of its run in a field. The laser's 2.33 eV is 0.28 eV below the smallest calculated gap, where the approach to resonance can already strengthen some lines more than others.

These gaps are only a guide to where absorption starts, since semilocal functionals tend to make gaps too small, a k-mesh can miss the band edges, and excitons are left out. The modes' frequencies and symmetries don't depend on the laser, but the strengths are those of scattering far from resonance, and a spectrum measured with this laser may have different ones.

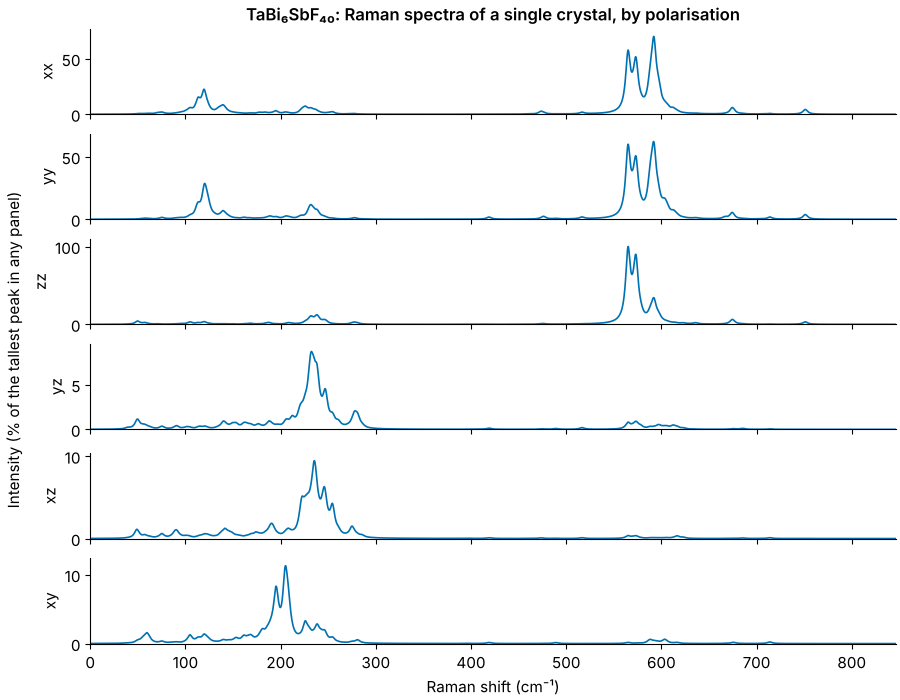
The Raman spectra of a single crystal of ordering F1-1 (P1) at 532 nm and 300 K, with resonance left out. Each panel's two letters are the Cartesian axes along which the incoming and the scattered light are polarised, and each has its own scale. Lines are drawn 6 cm⁻¹ wide.

## Ordering F1-6 (P1)

It stands for 22% of the polymorph at 300 K. Its modes are its own, so what follows isn't averaged with other orderings.

The modes are from r²SCAN+rVV10, and the response to a field from r²SCAN, in our DFT code.

A single crystal shows a mode's Raman tensor entry by entry. With the laser polarised along i and the analyser along j, a line's area goes as the square of the entry ij, summed over a degenerate mode's partners, times (ν₀ − ν)⁴ (n + 1)/ν, as in a powder. The tensors are those calculated for the Raman spectrum, in the Cartesian axes of the relaxed cell, and are printed in its log.

The largest area is that of the mode at 566 cm⁻¹ (A) in the geometry zz, where the squared entry is 24.3403 Å⁴/amu. With that as 100, at 532 nm and 300 K, the areas are:

| cm⁻¹ | Symmetry | xx | yy | zz | yz | xz | xy |
| --- | --- | --- | --- | --- | --- | --- | --- |
| 39.1 | A | 0.2 | 0.1 | 0.0 | 0.0 | 0.0 | 0.0 |
| 39.6 | A | 0.2 | 0.0 | 0.1 | 0.1 | 0.0 | 0.0 |
| 48.7 | A | 0.0 | 0.0 | 0.0 | 0.3 | 0.9 | 0.0 |
| 50.3 | A | 0.4 | 0.0 | 4.5 | 1.1 | 0.3 | 0.1 |
| 52.1 | A | 0.3 | 0.2 | 0.1 | 0.0 | 0.0 | 0.1 |
| 55.0 | A | 0.1 | 0.1 | 0.4 | 0.0 | 0.1 | 0.4 |
| 56.4 | A | 0.0 | 0.6 | 0.4 | 0.0 | 0.1 | 0.0 |
| 58.3 | A | 0.0 | 0.0 | 0.0 | 0.0 | 0.0 | 0.0 |
| 59.3 | A | 0.6 | 0.0 | 1.5 | 0.2 | 0.1 | 1.3 |
| 60.2 | A | 0.2 | 0.0 | 0.2 | 0.0 | 0.0 | 0.6 |
| 62.0 | A | 0.0 | 0.0 | 0.0 | 0.1 | 0.0 | 0.0 |
| 65.7 | A | 0.1 | 0.0 | 0.1 | 0.0 | 0.0 | 0.0 |
| 69.2 | A | 0.5 | 0.2 | 0.8 | 0.0 | 0.0 | 0.2 |
| 74.6 | A | 1.5 | 1.1 | 0.0 | 0.4 | 0.8 | 0.3 |
| 79.6 | A | 0.0 | 0.0 | 0.0 | 0.0 | 0.1 | 0.0 |
| 84.2 | A | 0.0 | 0.0 | 0.0 | 0.0 | 0.0 | 0.0 |
| 88.3 | A | 0.0 | 0.2 | 0.0 | 0.1 | 0.2 | 0.0 |
| 89.6 | A | 0.5 | 0.2 | 0.1 | 0.0 | 0.1 | 0.0 |
| 90.7 | A | 0.0 | 0.6 | 0.1 | 0.5 | 1.0 | 0.0 |
| 94.8 | A | 1.1 | 0.3 | 0.4 | 0.0 | 0.2 | 0.0 |
| 95.5 | A | 0.1 | 0.0 | 0.1 | 0.1 | 0.0 | 0.0 |
| 99.9 | A | 0.1 | 0.1 | 0.1 | 0.0 | 0.1 | 0.1 |
| 100.2 | A | 0.1 | 0.9 | 0.0 | 0.1 | 0.0 | 0.2 |
| 102.3 | A | 0.0 | 0.0 | 0.0 | 0.1 | 0.1 | 0.0 |
| 103.7 | A | 0.2 | 0.7 | 0.1 | 0.0 | 0.0 | 0.1 |
| 104.8 | A | 3.9 | 0.8 | 2.7 | 0.0 | 0.0 | 0.9 |
| 112.2 | A | 4.1 | 0.4 | 0.1 | 0.0 | 0.0 | 0.1 |
| 112.9 | A | 1.2 | 0.8 | 0.0 | 0.1 | 0.2 | 0.6 |
| 115.0 | A | 2.1 | 0.3 | 0.4 | 0.1 | 0.1 | 0.0 |
| 118.7 | A | 18.5 | 36.4 | 5.4 | 0.3 | 0.0 | 0.3 |
| 121.3 | A | 7.0 | 2.2 | 0.0 | 0.1 | 0.1 | 0.6 |
| 122.5 | A | 1.9 | 5.1 | 0.3 | 0.1 | 0.0 | 0.0 |
| 123.4 | A | 0.1 | 0.2 | 0.0 | 0.1 | 0.0 | 0.2 |
| 125.4 | A | 0.8 | 0.0 | 0.5 | 0.0 | 0.0 | 0.0 |
| 126.2 | A | 2.1 | 0.1 | 0.1 | 0.0 | 0.1 | 0.2 |
| 129.2 | A | 0.4 | 0.0 | 0.1 | 0.0 | 0.1 | 0.4 |
| 131.5 | A | 0.2 | 0.5 | 0.0 | 0.0 | 0.0 | 0.2 |
| 133.2 | A | 0.0 | 0.0 | 0.0 | 0.0 | 0.0 | 0.0 |
| 137.1 | A | 0.5 | 0.2 | 0.1 | 0.1 | 0.3 | 0.0 |
| 137.8 | A | 0.2 | 2.3 | 0.1 | 0.5 | 0.7 | 0.1 |
| 138.8 | A | 7.8 | 4.0 | 0.7 | 0.1 | 0.2 | 0.0 |
| 140.3 | A | 0.0 | 0.1 | 0.0 | 0.0 | 0.0 | 0.1 |
| 142.1 | A | 1.1 | 0.0 | 0.0 | 0.1 | 1.1 | 0.0 |
| 144.7 | A | 0.5 | 0.7 | 0.0 | 0.3 | 0.0 | 0.3 |
| 146.1 | A | 0.0 | 0.9 | 0.0 | 0.5 | 0.2 | 0.1 |
| 149.5 | A | 0.0 | 0.5 | 0.0 | 0.1 | 0.0 | 0.2 |
| 151.1 | A | 0.7 | 0.1 | 0.2 | 0.2 | 0.0 | 0.2 |
| 153.1 | A | 0.1 | 0.1 | 0.0 | 0.1 | 0.3 | 0.3 |
| 154.5 | A | 0.5 | 0.2 | 0.3 | 0.3 | 0.2 | 0.4 |
| 157.5 | A | 0.1 | 0.1 | 0.0 | 0.0 | 0.0 | 0.2 |
| 159.7 | A | 0.1 | 1.3 | 0.2 | 0.0 | 0.3 | 0.2 |
| 163.0 | A | 0.5 | 0.1 | 0.2 | 0.2 | 0.4 | 0.1 |
| 166.3 | A | 0.1 | 0.1 | 0.6 | 0.1 | 0.0 | 0.2 |
| 168.4 | A | 0.9 | 0.0 | 0.3 | 0.0 | 0.0 | 0.1 |
| 168.9 | A | 0.0 | 0.0 | 0.1 | 0.4 | 0.1 | 0.2 |
| 171.3 | A | 0.8 | 0.0 | 0.1 | 0.3 | 0.1 | 0.0 |
| 173.1 | A | 0.0 | 0.6 | 0.2 | 0.0 | 0.2 | 0.0 |
| 174.5 | A | 0.1 | 0.2 | 0.1 | 0.0 | 0.0 | 0.2 |
| 176.3 | A | 0.1 | 0.6 | 0.1 | 0.1 | 0.0 | 0.5 |
| 178.8 | A | 0.1 | 0.1 | 0.6 | 0.0 | 0.0 | 0.0 |
| 179.3 | A | 0.2 | 0.2 | 0.0 | 0.0 | 0.0 | 0.2 |
| 182.7 | A | 0.1 | 0.4 | 0.1 | 0.1 | 0.3 | 0.2 |
| 183.0 | A | 0.9 | 0.0 | 0.0 | 0.2 | 0.3 | 2.1 |
| 185.5 | A | 0.1 | 0.3 | 0.0 | 0.2 | 0.0 | 1.1 |
| 186.6 | A | 0.0 | 1.8 | 1.3 | 0.0 | 0.5 | 2.9 |
| 188.1 | A | 0.0 | 1.2 | 1.4 | 0.2 | 0.0 | 0.4 |
| 190.3 | A | 0.1 | 0.2 | 0.0 | 0.5 | 1.3 | 0.0 |
| 192.5 | A | 0.2 | 0.2 | 0.1 | 0.3 | 0.4 | 0.1 |
| 194.8 | A | 0.0 | 0.0 | 0.0 | 0.2 | 0.1 | 0.0 |
| 196.7 | A | 0.5 | 0.4 | 0.4 | 0.0 | 0.3 | 3.5 |
| 199.9 | A | 1.9 | 0.2 | 0.1 | 0.3 | 0.7 | 0.0 |
| 202.4 | A | 0.4 | 0.0 | 0.0 | 0.2 | 0.0 | 1.3 |
| 204.5 | A | 0.7 | 0.0 | 0.6 | 1.0 | 0.0 | 0.8 |
| 205.1 | A | 0.0 | 0.0 | 0.0 | 0.2 | 0.0 | 0.0 |
| 206.8 | A | 0.5 | 0.8 | 0.6 | 0.1 | 0.3 | 6.0 |
| 210.3 | A | 1.2 | 0.2 | 1.5 | 1.0 | 1.0 | 0.7 |
| 211.5 | A | 0.2 | 0.6 | 0.0 | 0.0 | 0.0 | 3.1 |
| 219.1 | A | 1.2 | 0.0 | 0.0 | 1.0 | 0.2 | 6.7 |
| 220.1 | A | 0.4 | 0.6 | 0.1 | 0.1 | 0.1 | 0.6 |
| 221.3 | A | 0.8 | 3.5 | 0.1 | 0.8 | 0.5 | 1.2 |
| 229.4 | A | 0.1 | 0.9 | 0.1 | 0.3 | 0.1 | 0.0 |
| 230.7 | A | 0.6 | 2.0 | 0.9 | 1.3 | 0.2 | 0.2 |
| 232.2 | A | 1.4 | 5.9 | 5.1 | 5.1 | 1.2 | 1.2 |
| 233.6 | A | 2.3 | 0.7 | 3.0 | 0.1 | 3.0 | 0.3 |
| 235.1 | A | 1.0 | 2.1 | 0.0 | 2.9 | 5.2 | 0.5 |
| 236.4 | A | 5.2 | 3.5 | 11.6 | 4.9 | 3.6 | 0.8 |
| 238.1 | A | 2.1 | 0.1 | 2.1 | 0.0 | 2.8 | 0.9 |
| 240.6 | A | 0.7 | 0.8 | 0.0 | 1.4 | 4.8 | 0.0 |
| 244.9 | A | 0.3 | 0.4 | 0.4 | 0.0 | 1.7 | 0.1 |
| 246.1 | A | 1.7 | 0.4 | 0.2 | 2.7 | 3.1 | 0.2 |
| 248.4 | A | 0.0 | 0.1 | 4.5 | 2.7 | 1.5 | 0.0 |
| 249.8 | A | 0.0 | 1.1 | 0.1 | 1.1 | 1.5 | 0.1 |
| 253.7 | A | 0.4 | 0.4 | 0.0 | 0.3 | 0.0 | 0.0 |
| 259.2 | A | 0.3 | 0.2 | 0.1 | 0.0 | 0.0 | 0.3 |
| 264.3 | A | 0.1 | 0.1 | 0.4 | 0.5 | 0.0 | 0.1 |
| 267.8 | A | 0.0 | 0.4 | 1.6 | 0.6 | 0.3 | 0.0 |
| 273.2 | A | 0.9 | 1.1 | 0.6 | 0.2 | 0.1 | 0.0 |
| 274.9 | A | 0.3 | 0.6 | 1.0 | 0.5 | 0.1 | 0.0 |
| 277.9 | A | 0.1 | 0.3 | 2.7 | 1.4 | 0.6 | 0.8 |
| 285.3 | A | 0.0 | 0.0 | 0.0 | 0.1 | 0.0 | 0.1 |
| 287.1 | A | 0.2 | 0.2 | 0.0 | 0.1 | 0.4 | 0.0 |
| 406.8 | A | 0.9 | 0.9 | 0.0 | 0.1 | 0.2 | 0.2 |
| 408.9 | A | 0.0 | 0.0 | 0.0 | 0.0 | 0.0 | 0.0 |
| 460.8 | A | 3.0 | 0.3 | 0.4 | 0.0 | 0.1 | 0.0 |
| 463.4 | A | 0.5 | 0.1 | 0.0 | 0.0 | 0.0 | 0.0 |
| 467.4 | A | 0.6 | 1.1 | 0.2 | 0.0 | 0.0 | 0.0 |
| 468.1 | A | 0.0 | 0.6 | 0.1 | 0.0 | 0.0 | 0.2 |
| 497.5 | A | 3.2 | 3.1 | 0.7 | 0.3 | 0.1 | 0.0 |
| 507.2 | A | 0.3 | 0.9 | 0.0 | 0.2 | 0.1 | 0.2 |
| 565.8 | A | 51.5 | 59.2 | 100.0 | 0.6 | 0.3 | 0.1 |
| 570.6 | A | 0.9 | 0.9 | 1.2 | 0.0 | 0.0 | 0.0 |
| 572.9 | A | 28.0 | 31.5 | 56.6 | 0.6 | 0.3 | 0.0 |
| 574.2 | A | 15.8 | 14.1 | 20.2 | 0.2 | 0.1 | 0.1 |
| 575.8 | A | 14.5 | 12.3 | 26.2 | 0.4 | 0.1 | 0.0 |
| 578.4 | A | 0.7 | 1.3 | 2.3 | 0.0 | 0.0 | 0.0 |
| 588.1 | A | 0.6 | 0.1 | 0.1 | 0.0 | 0.0 | 0.0 |
| 588.9 | A | 0.5 | 1.2 | 0.3 | 0.2 | 0.0 | 0.6 |
| 590.2 | A | 11.3 | 6.9 | 6.5 | 0.0 | 0.0 | 0.0 |
| 591.9 | A | 6.8 | 1.6 | 1.6 | 0.0 | 0.1 | 0.0 |
| 593.1 | A | 11.7 | 2.1 | 2.3 | 0.0 | 0.0 | 0.1 |
| 593.4 | A | 24.2 | 24.7 | 14.2 | 0.1 | 0.2 | 0.0 |
| 593.6 | A | 36.8 | 49.4 | 19.6 | 0.3 | 0.0 | 0.2 |
| 597.7 | A | 2.0 | 0.3 | 0.3 | 0.0 | 0.1 | 0.0 |
| 600.2 | A | 0.4 | 1.8 | 0.1 | 0.0 | 0.0 | 0.2 |
| 601.6 | A | 8.4 | 8.6 | 2.6 | 0.3 | 0.0 | 0.0 |
| 603.8 | A | 0.3 | 2.5 | 0.0 | 0.0 | 0.0 | 0.6 |
| 605.9 | A | 0.2 | 3.9 | 0.3 | 0.1 | 0.1 | 0.2 |
| 608.4 | A | 2.8 | 1.1 | 0.1 | 0.1 | 0.2 | 0.2 |
| 612.5 | A | 0.9 | 0.0 | 0.1 | 0.0 | 0.0 | 0.0 |
| 612.9 | A | 2.2 | 2.4 | 1.3 | 0.2 | 0.1 | 0.0 |
| 613.6 | A | 0.2 | 1.5 | 0.1 | 0.0 | 0.0 | 0.0 |
| 619.0 | A | 0.3 | 1.1 | 0.0 | 0.5 | 0.9 | 0.1 |
| 623.0 | A | 0.5 | 0.1 | 0.5 | 0.0 | 0.1 | 0.0 |
| 635.1 | A | 0.7 | 0.5 | 1.4 | 0.0 | 0.0 | 0.0 |
| 661.8 | A | 0.4 | 0.4 | 0.0 | 0.0 | 0.0 | 0.1 |
| 670.8 | A | 2.2 | 4.1 | 4.6 | 0.1 | 0.0 | 0.0 |
| 675.9 | A | 6.0 | 2.6 | 1.8 | 0.0 | 0.0 | 0.0 |
| 681.8 | A | 0.0 | 0.1 | 1.1 | 0.0 | 0.0 | 0.0 |
| 702.3 | A | 0.1 | 0.4 | 0.4 | 0.0 | 0.0 | 0.0 |
| 706.5 | A | 1.2 | 1.1 | 0.1 | 0.0 | 0.1 | 0.2 |
| 744.3 | A | 4.5 | 4.1 | 3.4 | 0.0 | 0.0 | 0.0 |

The polar modes' values are for transverse waves, and a geometry that makes a longitudinal or an oblique wave would shift them.

The Raman tensors are static ones, which hold for a laser well below the crystal's electronic transitions. On its k-mesh, r²SCAN+rVV10 gives a gap of 2.67 eV and a smallest direct gap of 2.68 eV. The r²SCAN run for the field gives a gap of 2.68 eV on its own mesh. HSE06 gives 4.07 eV, on the mesh of its run in a field. The laser's 2.33 eV is 0.34 eV below the smallest calculated gap, where the approach to resonance can already strengthen some lines more than others.

These gaps are only a guide to where absorption starts, since semilocal functionals tend to make gaps too small, a k-mesh can miss the band edges, and excitons are left out. The modes' frequencies and symmetries don't depend on the laser, but the strengths are those of scattering far from resonance, and a spectrum measured with this laser may have different ones.

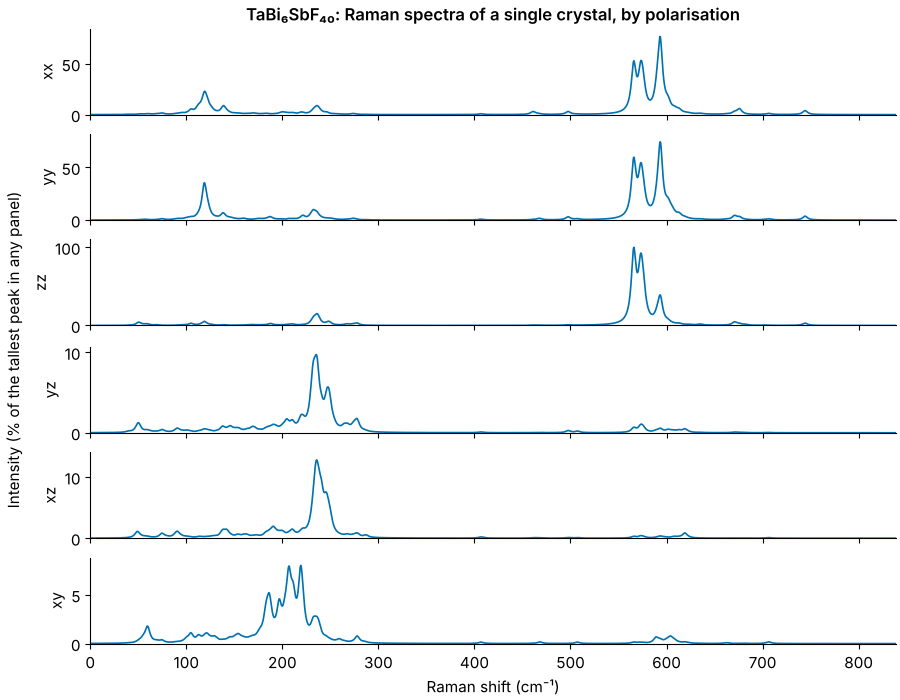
The Raman spectra of a single crystal of ordering F1-6 (P1) at 532 nm and 300 K, with resonance left out. Each panel's two letters are the Cartesian axes along which the incoming and the scattered light are polarised, and each has its own scale. Lines are drawn 6 cm⁻¹ wide.
